# The orderings of Lu6GeAu on framework F2

Lu6GeAu is treated as an alloy, with no charges. This lists ways in which its elements can be arranged on one framework, each relaxed, atoms and cell together. These energies come from a learned interatomic potential, not from DFT, and are for static structures at zero pressure.

Framework F2 was taken from state S29. In its cell of 48 atoms, Ge and Au share sites, which gives 924 arrangements. With the shared sites taken as alike it has space group Cmcm, and 24 symmetry operations map the cell on itself. Symmetry leaves 50 distinct ones, and all were relaxed.

The mean cell, in Å and degrees: a 10.964, b 10.966, c 11.322, α 80.2, β 99.8, γ 113.5
Its other atoms, in fractional coordinates:
Lu 0.438 0.686 0.791
Lu 0.062 0.811 0.042
Lu 0.833 0.891 0.826
Lu 0.359 0.917 0.576
Lu 0.166 0.108 0.513
Lu 0.642 0.084 0.763
Lu 0.429 0.678 0.125
Lu 0.071 0.821 0.375
Lu 0.338 0.394 0.658
Lu 0.356 0.911 0.908
Lu 0.161 0.105 0.844
Lu 0.144 0.588 0.594
Lu 0.435 0.686 0.459
Lu 0.063 0.815 0.708
Lu 0.335 0.392 0.986
Lu 0.858 0.415 0.736
Lu 0.667 0.609 0.673
Lu 0.141 0.583 0.923
Lu 0.939 0.187 0.292
Lu 0.563 0.312 0.542
Lu 0.333 0.390 0.326
Lu 0.860 0.418 0.076
Lu 0.666 0.609 0.013
Lu 0.141 0.584 0.264
Lu 0.929 0.179 0.625
Lu 0.572 0.322 0.875
Lu 0.838 0.894 0.157
Lu 0.856 0.412 0.408
Lu 0.662 0.606 0.344
Lu 0.645 0.089 0.094
Lu 0.935 0.188 0.958
Lu 0.564 0.317 0.207
Lu 0.835 0.893 0.486
Lu 0.357 0.914 0.236
Lu 0.166 0.109 0.173
Lu 0.641 0.084 0.423
The shared sites:
1 0.125 0.375 0.125
2 0.378 0.128 0.714
3 0.621 0.871 0.964
4 0.880 0.630 0.537
5 0.120 0.370 0.787
6 0.375 0.125 0.373
7 0.626 0.876 0.624
8 0.878 0.629 0.213
9 0.121 0.371 0.464
10 0.379 0.129 0.038
11 0.620 0.870 0.288
12 0.874 0.624 0.874

Each line gives the elements on the shared sites in that order, the space group before relaxing if it isn't P1, the number of arrangements that symmetry makes the same as this one, the relaxed volume in Å³/atom, and the energy in meV per atom above the lowest state of Lu6GeAu that the search found. 

Au Ge Ge Ge Ge Au Au Au Ge Ge Au Au, P-1, ×12, 25.50, +10.7
Ge Ge Au Au Au Au Ge Au Ge Au Ge Ge, ×24, 25.43, +9.5
Au Ge Ge Au Ge Au Au Au Ge Ge Ge Au, C2, ×12, 25.50, +9.3
Ge Au Ge Ge Ge Au Ge Ge Au Au Au Au, C2, ×12, 25.50, +10.7
Ge Ge Au Ge Au Ge Ge Au Au Au Au Ge, C2, ×12, 25.37, +4.0
Ge Au Au Au Ge Au Ge Ge Ge Au Au Ge, ×24, 25.50, +8.9
Ge Au Au Ge Au Au Au Ge Ge Au Ge Ge, ×24, 25.51, +9.7
Ge Ge Au Au Ge Au Ge Ge Au Au Ge Au, C2, ×6, 25.50, +11.8
Ge Ge Au Ge Ge Au Ge Ge Au Au Au Au, P-1, ×12, 25.50, +12.1
Ge Au Au Au Ge Ge Ge Ge Au Au Au Ge, P-1, ×12, 25.36, +4.0
Ge Ge Au Au Au Au Au Ge Au Ge Ge Ge, ×24, 25.51, +11.7
Ge Au Au Au Au Ge Ge Ge Ge Au Au Ge, ×24, 25.37, +4.2
Ge Ge Au Ge Au Au Au Ge Au Ge Au Ge, ×24, 25.52, +9.3
Ge Au Au Au Au Au Ge Ge Au Ge Ge Ge, ×24, 25.44, +10.0
Ge Au Ge Au Ge Au Ge Au Au Au Ge Ge, ×24, 25.50, +8.3
Ge Ge Au Ge Au Au Au Ge Au Au Ge Ge, C2, ×12, 25.53, +11.0
Ge Ge Ge Ge Ge Au Au Au Au Au Au Ge, P-1, ×12, 25.51, +11.6
Ge Au Au Ge Au Au Ge Ge Au Au Ge Ge, ×24, 25.48, +8.7
Ge Ge Au Au Ge Au Ge Ge Au Au Au Ge, ×24, 25.42, +10.0
Ge Ge Ge Au Au Au Ge Au Au Au Ge Ge, ×24, 25.49, +9.5
Ge Ge Au Au Ge Au Ge Au Au Ge Au Ge, ×24, 25.45, +9.9
Ge Au Ge Au Au Au Au Ge Au Ge Ge Ge, P-1, ×12, 25.50, +11.3
Ge Ge Au Ge Ge Au Ge Au Au Au Au Ge, ×24, 25.44, +9.8
Ge Au Ge Au Ge Au Ge Ge Au Au Au Ge, ×24, 25.42, +8.6
Au Ge Au Ge Au Ge Au Ge Au Ge Au Ge, Amm2, ×2, 25.54, +5.8
Ge Ge Au Au Ge Au Ge Au Au Au Ge Ge, ×24, 25.42, +9.7
Ge Ge Au Ge Au Au Ge Ge Au Au Au Ge, ×24, 25.49, +9.2
Ge Au Au Au Ge Au Ge Ge Au Au Ge Ge, ×24, 25.42, +9.0
Ge Ge Au Ge Ge Au Au Ge Au Au Au Ge, ×24, 25.51, +9.7
Ge Ge Ge Au Ge Au Ge Au Au Au Au Ge, ×24, 25.43, +9.6
Ge Ge Au Au Ge Au Au Ge Au Au Ge Ge, P-1, ×12, 25.50, +12.2
Ge Au Au Ge Ge Au Ge Ge Au Au Au Ge, ×24, 25.48, +8.8
Ge Ge Au Au Au Au Ge Ge Au Au Ge Ge, ×24, 25.42, +10.3
Ge Ge Au Au Ge Au Au Ge Au Ge Au Ge, C2, ×12, 25.50, +10.4
Ge Ge Au Au Au Au Ge Ge Au Ge Au Ge, ×24, 25.46, +10.0
Ge Au Au Au Ge Au Ge Ge Au Ge Au Ge, ×24, 25.42, +9.8
Ge Au Ge Au Au Au Ge Ge Au Au Ge Ge, ×24, 25.49, +8.8
Ge Ge Au Ge Au Au Ge Au Au Au Ge Ge, ×24, 25.42, +9.8
Ge Ge Au Au Au Au Ge Au Au Ge Ge Ge, ×24, 25.46, +10.1
Ge Au Au Au Ge Au Ge Au Au Ge Ge Ge, C2, ×12, 25.50, +10.3
Au Ge Ge Ge Au Au Au Au Ge Ge Ge Au, P-1, ×12, 25.50, +10.6
Au Ge Au Ge Ge Au Ge Ge Au Au Au Ge, C2, ×12, 25.51, +10.4
Ge Ge Au Ge Au Au Au Au Ge Au Ge Ge, P-1, ×12, 25.52, +11.7
Ge Au Au Ge Au Ge Ge Au Au Ge Au Ge, ×12, 25.37, +4.1
Ge Ge Au Au Ge Au Ge Au Ge Au Au Ge, ×24, 25.48, +9.2
Ge Au Au Ge Au Ge Ge Ge Au Au Au Ge, C2, ×12, 25.42, +4.7
Ge Au Au Au Au Ge Ge Ge Au Au Ge Ge, P-1, ×12, 25.37, +4.5
Ge Ge Au Ge Au Ge Au Ge Au Au Au Ge, ×24, 25.50, +8.4
Ge Au Au Au Au Au Ge Ge Ge Au Ge Ge, ×24, 25.44, +8.9
Ge Au Au Ge Ge Au Au Ge Ge Au Au Ge, C2/m, ×4, 25.50, +6.9

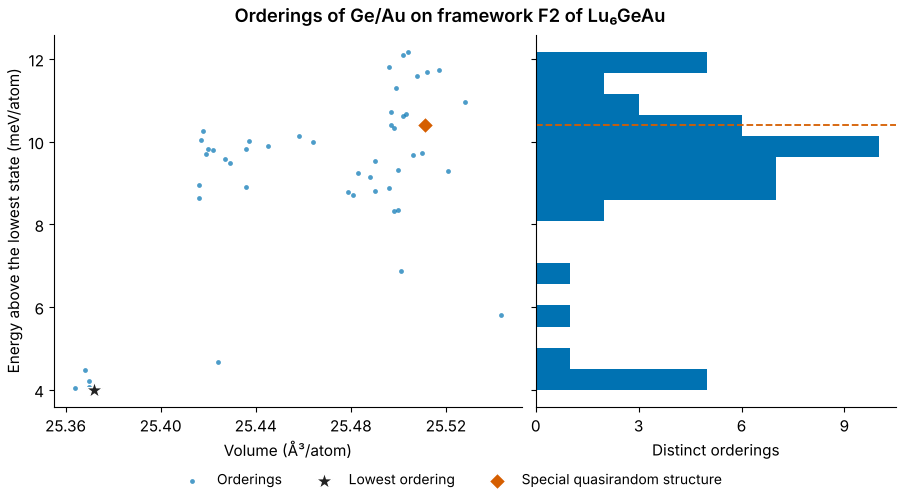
The 50 distinct orderings of Ge/Au in the 48-atom cell of framework F2 lie from +4.0 to +12.2 meV/atom once relaxed. The special quasirandom structure lies at +10.4. The mean over all arrangements is +9.2.
